# Growing a film: the amorphous limit and substrates: Fe2CN2O, polymorph S8

The nominal charges in Fe2CN2O are Fe +2, C +4, N -3 and O -2.

Five copies of S1, of 96 atoms each, were melted in the learned potential at 2000 K, which is superheated and no melting point, and held there for 8 ps. Each liquid was relaxed as it stood, and also cooled from 1500 to 400 K at 34.4 K/ps and then relaxed.

To melt it, the crystal was expanded and heated in steps. The slowest element's mean square displacement in each step, as the median of the five, and then in each held liquid over its second half:
```
1200 K  1.52 Å²
1600 K  2.81 Å²
2000 K  5.63 Å²
in the liquids: 7.3 7.9 8.2 8.7 5.8 Å²
```

Energies in meV/atom at 0 K. Strongest Bragg peak (S1 has 0.93; above 0.5 not counted as a glass). Share of the nominal anions bonded to another one.
```
melt  quench   E - E(S1)  V/V(S1)  Bragg peak  paired anions
   1  at once     +158.8     1.24        0.09           0.00
   2  at once     +155.9     1.22        0.10           0.00  not fully relaxed
   3  at once     +126.7     1.19        0.10           0.00
   4  at once     +172.6     1.24        0.08           0.00
   5  at once     +148.6     1.25        0.14           0.00
   1  cooled      +122.9     1.25        0.10           0.00
   2  cooled      +114.6     1.24        0.07           0.00
   3  cooled      +118.7     1.22        0.12           0.00
   4  cooled      +105.9     1.26        0.10           0.00  not fully relaxed
   5  cooled      +134.7     1.30        0.09           0.00
at once: 5 glasses, lowest +126.7, mean +152.5, standard deviation 16.9
cooled: 5 glasses, lowest +105.9, mean +119.4, standard deviation 10.6
```

The samples are small and were cooled in picoseconds, so a real amorphous film would lie lower, and the limit is an upper bound. The standard deviation is between melts, and leaves out the error of the potential. Only lattices were compared, with nothing calculated of the interface or of reactions at it. Matches in large cells often arise by chance.

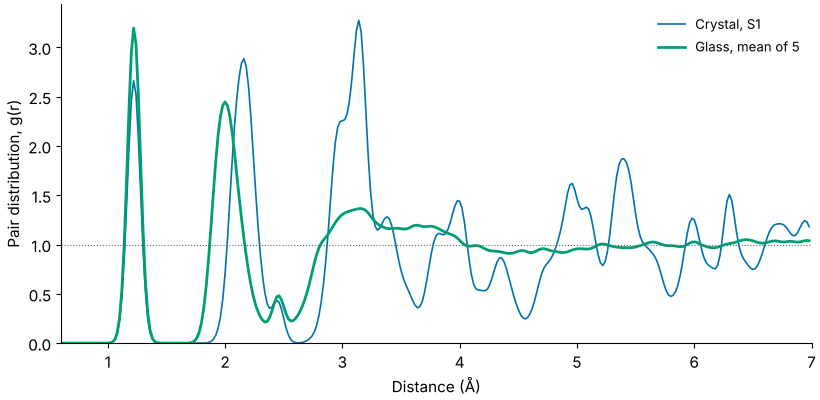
The pair distribution of all atoms in S1 and in the cooled glasses, broadened by 0.05 Å.

Each close polymorph's matches follow. Planes are indexed in the conventional cell on the first line, and a positive strain stretches the film.

```
S8: P1, a b c 3.076 5.461 28.523, angles 88.4 86.9 89.9, from DFT
substrate  face        film plane  cells, film:substrate  area (Å²)  film's strains (%)
AlN        (0 0 0 1)   (0 0 1)                       1:2       16.7  +0.83 -1.64
SiC        (0 0 0 1)   (0 0 1)                       1:2       16.4  -0.07 -2.51
substrates that match: 2 of 29
```

```
S57: P-1, a b c 5.379 6.228 14.441, angles 83.7 86.3 89.5, from DFT
substrate  face        film plane  cells, film:substrate  area (Å²)  film's strains (%)
SiC        (0 0 0 1)   (0 0 1)                       1:4       32.7  -0.66 -1.63
AlN        (0 0 0 1)   (0 0 1)                       1:4       33.3  +0.23 -0.75
LiF        (0 0 1)     (1 0 1)                      1:12       94.9  +1.79 -0.21
substrates that match: 3 of 29
```

```
S48: C2/c, a b c 28.554 3.116 5.395, angles 90.0 93.6 90.0, from DFT
substrate  face        film plane  cells, film:substrate  area (Å²)  film's strains (%)
AlN        (0 0 0 1)   (1 0 0)                       1:2       16.7  -0.43 -0.47
SiC        (0 0 0 1)   (1 0 0)                       1:2       16.4  -1.31 -1.35
LiF        (0 0 1)     (2 0 -1)                     2:12       94.9  +2.00 -0.11
substrates that match: 3 of 29
```

```
S4: P-1, a b c 3.141 5.337 28.786, angles 86.6 89.9 90.0, from DFT
substrate  face        film plane  cells, film:substrate  area (Å²)  film's strains (%)
AlN        (0 0 0 1)   (0 0 1)                       1:2       16.7  +0.65 -1.27
SiC        (0 0 0 1)   (0 0 1)                       1:2       16.4  -0.24 -2.14
ZnO        (0 0 0 1)   (0 1 0)                      1:10       90.4  +2.85 -2.80
substrates that match: 3 of 29
```

```
S12: P1, a b c 3.105 5.366 28.772, angles 94.7 93.0 90.8, from DFT
substrate  face        film plane  cells, film:substrate  area (Å²)  film's strains (%)
AlN        (0 0 0 1)   (0 0 1)                       1:2       16.7  +0.73 -0.71
SiC        (0 0 0 1)   (0 0 1)                       1:2       16.4  -0.16 -1.59
substrates that match: 2 of 29
```

```
S9: P2/c, a b c 28.766 3.100 5.349, angles 90.0 92.8 90.0, from DFT
substrate  face        film plane  cells, film:substrate  area (Å²)  film's strains (%)
AlN        (0 0 0 1)   (1 0 0)                       1:2       16.7  +0.42 +0.04
SiC        (0 0 0 1)   (1 0 0)                       1:2       16.4  -0.47 -0.85
substrates that match: 2 of 29
```

```
S3: P1, a b c 3.117 5.351 28.847, angles 87.2 87.2 89.9, from DFT
substrate  face        film plane  cells, film:substrate  area (Å²)  film's strains (%)
AlN        (0 0 0 1)   (0 0 1)                       1:2       16.7  +0.40 -0.51
SiC        (0 0 0 1)   (0 0 1)                       1:2       16.4  -0.49 -1.40
substrates that match: 2 of 29
```

```
S6: P1, a b c 3.135 5.338 28.786, angles 86.9 89.8 89.9, from DFT
substrate  face        film plane  cells, film:substrate  area (Å²)  film's strains (%)
AlN        (0 0 0 1)   (0 0 1)                       1:2       16.7  +0.63 -1.07
SiC        (0 0 0 1)   (0 0 1)                       1:2       16.4  -0.26 -1.95
substrates that match: 2 of 29
```

```
S10: Pc, a b c 28.643 3.126 5.497, angles 90.0 92.7 90.0, from DFT
substrate  face        film plane  cells, film:substrate  area (Å²)  film's strains (%)
AlN        (0 0 0 1)   (1 0 0)                       1:2       16.7  -0.78 -2.27
SiC        (0 0 0 1)   (2 0 1)                      1:12       98.2  +2.53 -1.66
substrates that match: 2 of 29
```

```
S1: P-1, a b c 3.087 5.437 28.567, angles 93.8 90.3 90.8, from DFT
substrate  face        film plane  cells, film:substrate  area (Å²)  film's strains (%)
AlN        (0 0 0 1)   (0 0 1)                       1:2       16.7  +0.70 -1.43
SiC        (0 0 0 1)   (0 0 1)                       1:2       16.4  -0.19 -2.31
substrates that match: 2 of 29
```

Those substrates' conventional cells, in Å, as relaxed in r²SCAN+rVV10:
```
AlN      P6_3mc    3.101 3.101 4.969
SiC      P6_3mc    3.074 3.074 10.063
LiF      Fm-3m     3.977 3.977 3.977
ZnO      P6_3mc    3.231 3.231 5.201
```
